# The electronic properties of each polymorph of KRbTlP3O9

The nominal charges in KRbTlP3O9 are K +1, Rb +1, Tl +1, P +5 and O -2. A search with a learned interatomic potential found its low states, of which a few were chosen to stand for the rest. The states were relaxed in DFT (VASP 6.6.1, r²SCAN+rVV10, PAW, a cutoff of 600 eV, no spin-orbit coupling and no U), keeping their symmetry. They were picked by the potential's energies, as the lowest states of the close polymorphs and of some unlike ones, with samples of the orderings, so some low states are left out. The relaxations used a coarser k-mesh than the final energies and bands. A structure is given by its space group, its conventional cell in Å and degrees, and one atom of each site, with its Wyckoff position and fractional coordinates. Wave vectors and meshes refer to the primitive cell that was calculated, which isn't always the one printed. An atom's neighbours are those within 1.2 times the distance of its nearest, with each distance scaled by the two atoms' covalent radii, and any within the sum of those radii.

The states, with their space group (at a looser tolerance than in the listed structures), their energy in meV per atom above the lowest in DFT and in the learned potential, their volume in Å³/atom, and their r²SCAN+rVV10 gap in eV:
F1-1 (one ordering of polymorph F1), P1: 0.0, 0.0, 15.49, 5.13 (7.72 in the hybrid)
F1-287 (an ordering of polymorph F1), P1: +0.8, +0.7, 15.49, 5.20 (7.81 in the hybrid)
F1-1250 (an ordering of polymorph F1), P1: +1.2, +1.1, 15.50, 5.35 (8.00 in the hybrid)
F2-1 (one ordering of polymorph F2), P1: +1.4, +1.6, 15.48, 5.22 (7.84 in the hybrid)
F1-2576 (an ordering of polymorph F1), P1: +1.7, +1.6, 15.51, 5.29 (7.89 in the hybrid)
F1-SQS (a special quasirandom structure of polymorph F1), P1: +1.7, +1.6, 15.52, 5.29 (7.92 in the hybrid)
F2-229 (an ordering of polymorph F2), P1: +1.9, +2.2, 15.48, 5.32 (7.95 in the hybrid)
F2-895 (an ordering of polymorph F2), P1: +2.3, +2.5, 15.47, 5.16 (7.75 in the hybrid)
F2-1592 (an ordering of polymorph F2), P1: +2.5, +2.9, 15.48, 5.28 (7.91 in the hybrid)
S1489 (an ordered state of polymorph S1491), P1: +11.0, +7.2, 16.19, 5.22 (7.80 in the hybrid)
S1491 (an ordered state), P1: +11.0, +7.2, 16.17, 5.41 (8.04 in the hybrid)
F3-1 (one ordering of polymorph F3), P1: +11.4, +4.2, 16.75, 5.02 (7.58 in the hybrid)
F3-243 (an ordering of polymorph F3), P1: +12.3, +4.9, 16.72, 4.78 (7.37 in the hybrid)
S1390 (an ordered state), P1: +12.5, +5.5, 16.56, 4.59 (7.19 in the hybrid)
F3-880 (an ordering of polymorph F3), P1: +12.6, +5.4, 16.76, 5.05 (7.61 in the hybrid)
S1488 (an ordered state of polymorph S1487), P1: +12.9, +6.9, 16.24, 4.92 (7.53 in the hybrid)
S1487 (an ordered state), P1: +13.0, +6.9, 16.27, 4.96 (7.59 in the hybrid)
F3-1576 (an ordering of polymorph F3), P1: +13.4, +5.9, 16.79, 5.01 (7.57 in the hybrid)
S1490 (an ordered state), P1: +13.7, +7.2, 16.62, 4.79 (7.39 in the hybrid)
S1493 (an ordered state), P1: +14.2, +7.5, 16.68, 4.98 (7.58 in the hybrid)
S1494 (an ordered state), P1: +14.3, +7.6, 16.69, 5.23 (7.87 in the hybrid)
S1746 (an ordered state), P1: +16.4, +12.4, 16.31, 5.00 (7.54 in the hybrid)
S1829 (an ordered state), P213: +31.1, +22.1, 17.59, 5.67 (8.33 in the hybrid)
S1898 (an ordered state), P1: +32.9, +26.5, 17.76, 5.42 (8.03 in the hybrid)
The hybrid's share of exact exchange is 1/ε∞. For S1390, S1746, S1829, S1898, F1-1250, F1-2576, F1-287, F2-1, F2-895, F2-229, F2-1592, F3-1, F3-880, F3-243, F3-1576, S1487, S1488, S1490, S1493, S1494, S1489 and S1491 it was taken from another low structure's ε∞. Any other ordering takes its framework's.

The polymorphs in DFT, with the static energy of the lowest state calculated for each, in meV per atom above the lowest of all and then against the competing mixture:
F1: 0.0, -0.8
F2: +1.4, +0.6
S1491: +11.0, +10.2
F3: +11.4, +10.6
S1390: +12.5, +11.7
S1487: +12.9, +12.1
S1490: +13.7, +12.9
S1493: +14.2, +13.4
S1494: +14.3, +13.5
S1746: +16.4, +15.6
S1829: +31.1, +30.3
S1898: +32.9, +32.1
Of the potential's leading polymorphs, S1584 has no DFT result.
In static DFT KRbTlP3O9 lies 0.8 meV/atom below TlPO3, RbPO3 and KPO3, which are DFT's lowest mixture of the solids that the potential put in a mixture at any temperature. With the potential's free energies shifted by DFT, the lowest polymorph with DFT and its free energy above the products in meV per atom are F1 at -1.5 at 100 K, F1 at -4.4 at 300 K, F1 at -6.8 at 450 K, F1 at -9.1 at 600 K and F1 at -13.9 at 900 K. On that basis, at 100 and 300 K KRbTlP3O9 is within 5 meV/atom of KPO3, RbPO3 and TlPO3, which is taken as too close to call; at 450, 600 and 900 K it would not split into KPO3, RbPO3 and TlPO3.

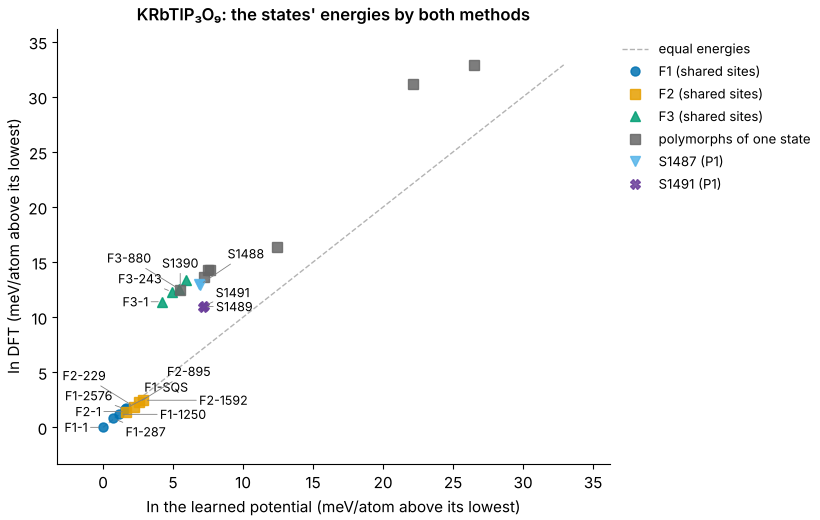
The static energies of the 24 states relaxed in r²SCAN+rVV10 against the learned potential's, by polymorph. Both put F1-1 lowest. After a common shift the two differ by 3.3 meV/atom, as a root mean square.

## Each polymorph's properties

Each polymorph has its own properties, averaged over its own orderings and no others. An ordering's share is the potential's, for all the orderings that it stands for, times the Boltzmann factor of what DFT changes in the energy of its cell. Where one ordering's DFT energy is rough, its polymorph keeps the potential's shares, and DFT moves no weight. An error of 1 meV per atom in a large cell is several kT, so DFT's shares can fall on one ordering by chance, and the average under the potential's own shares follows in brackets. The spread is that over the orderings. The polymorphs' properties are for static structures, with no thermal expansion and no shift of the gap by vibrations.

Polymorph F1 at 100 K: F1-1 78%, F1-287 19%, F1-1250 3.6%. That is 1.6 effective orderings, and DFT moved 11% of the weight.
volume: 15.49 Å³/atom, spread 0.00 (15.49)
r²SCAN+rVV10 gap: 5.154 eV, spread 0.048 (5.162)
r²SCAN+rVV10 direct gap: 5.189 eV, spread 0.054 (5.200)
gap in the hybrid: 7.746 eV, spread 0.062 (7.757)
mean inverse hole mass: 0.15 per electron mass, spread 0.02 (0.15)
mean inverse electron mass: 0.45 per electron mass, spread 0.01 (0.44)
framework's ε∞: 2.65, over 78% of the weight

Polymorph F1 at 200 K: F1-287 40%, F1-1250 29%, F1-1 24%, F1-2576 6.3%. That is 3.2 effective orderings, and DFT moved 5.5% of the weight.
volume: 15.49 Å³/atom, spread 0.01 (15.49)
r²SCAN+rVV10 gap: 5.235 eV, spread 0.084 (5.237)
r²SCAN+rVV10 direct gap: 5.274 eV, spread 0.077 (5.277)
gap in the hybrid: 7.850 eV, spread 0.109 (7.851)
mean inverse hole mass: 0.16 per electron mass, spread 0.02 (0.16)
mean inverse electron mass: 0.45 per electron mass, spread 0.02 (0.45)
framework's ε∞: 2.65, over 24% of the weight

Polymorph F1 at 300 K: F1-1250 39%, F1-287 36%, F1-2576 14%, F1-1 11%. That is 3.2 effective orderings, and DFT moved 3.2% of the weight.
volume: 15.50 Å³/atom, spread 0.01 (15.50)
r²SCAN+rVV10 gap: 5.266 eV, spread 0.079 (5.266)
r²SCAN+rVV10 direct gap: 5.302 eV, spread 0.067 (5.302)
gap in the hybrid: 7.888 eV, spread 0.103 (7.886)
mean inverse hole mass: 0.16 per electron mass, spread 0.02 (0.16)
mean inverse electron mass: 0.45 per electron mass, spread 0.03 (0.45)
framework's ε∞: 2.65, over 11% of the weight

Polymorph F1 at 450 K: F1-1250 42%, F1-287 29%, F1-2576 23%, F1-1 5.7%. That is 3.1 effective orderings, and DFT moved 2.0% of the weight.
volume: 15.50 Å³/atom, spread 0.01 (15.50)
r²SCAN+rVV10 gap: 5.282 eV, spread 0.071 (5.281)
r²SCAN+rVV10 direct gap: 5.314 eV, spread 0.059 (5.313)
gap in the hybrid: 7.905 eV, spread 0.094 (7.904)
mean inverse hole mass: 0.15 per electron mass, spread 0.02 (0.15)
mean inverse electron mass: 0.46 per electron mass, spread 0.03 (0.46)
framework's ε∞: 2.65, over 5.7% of the weight

Polymorph F1 at 600 K: F1-1250 43%, F1-2576 27%, F1-287 26%, F1-1 4.0%. That is 3.1 effective orderings, and DFT moved 1.5% of the weight.
volume: 15.50 Å³/atom, spread 0.01 (15.50)
r²SCAN+rVV10 gap: 5.288 eV, spread 0.067 (5.287)
r²SCAN+rVV10 direct gap: 5.318 eV, spread 0.054 (5.317)
gap in the hybrid: 7.912 eV, spread 0.089 (7.910)
mean inverse hole mass: 0.15 per electron mass, spread 0.02 (0.15)
mean inverse electron mass: 0.46 per electron mass, spread 0.03 (0.46)
framework's ε∞: 2.65, over 4.0% of the weight

Polymorph F1 at 750 K: F1-1250 43%, F1-2576 30%, F1-287 24%, F1-1 3.2%. That is 3.0 effective orderings, and DFT moved 1.2% of the weight.
volume: 15.50 Å³/atom, spread 0.01 (15.50)
r²SCAN+rVV10 gap: 5.291 eV, spread 0.064 (5.291)
r²SCAN+rVV10 direct gap: 5.320 eV, spread 0.052 (5.319)
gap in the hybrid: 7.914 eV, spread 0.086 (7.913)
mean inverse hole mass: 0.15 per electron mass, spread 0.02 (0.15)
mean inverse electron mass: 0.46 per electron mass, spread 0.04 (0.46)
framework's ε∞: 2.65, over 3.2% of the weight

Polymorph F1 at 900 K: F1-1250 42%, F1-2576 33%, F1-287 22%, F1-1 2.8%. That is 3.0 effective orderings, and DFT moved 1.0% of the weight.
volume: 15.50 Å³/atom, spread 0.01 (15.50)
r²SCAN+rVV10 gap: 5.293 eV, spread 0.062 (5.293)
r²SCAN+rVV10 direct gap: 5.321 eV, spread 0.050 (5.320)
gap in the hybrid: 7.916 eV, spread 0.084 (7.915)
mean inverse hole mass: 0.15 per electron mass, spread 0.02 (0.15)
mean inverse electron mass: 0.46 per electron mass, spread 0.04 (0.46)
framework's ε∞: 2.65, over 2.8% of the weight

Polymorph F1 at 1050 K: F1-1250 42%, F1-2576 34%, F1-287 22%, F1-1 2.5%. That is 3.0 effective orderings, and DFT moved 0.8% of the weight.
volume: 15.50 Å³/atom, spread 0.01 (15.50)
r²SCAN+rVV10 gap: 5.294 eV, spread 0.061 (5.294)
r²SCAN+rVV10 direct gap: 5.321 eV, spread 0.049 (5.321)
gap in the hybrid: 7.917 eV, spread 0.082 (7.916)
mean inverse hole mass: 0.15 per electron mass, spread 0.02 (0.15)
mean inverse electron mass: 0.47 per electron mass, spread 0.04 (0.47)
framework's ε∞: 2.65, over 2.5% of the weight

Polymorph F1 at 1200 K: F1-1250 42%, F1-2576 35%, F1-287 21%, F1-1 2.3%. That is 2.9 effective orderings, and DFT moved 0.7% of the weight.
volume: 15.50 Å³/atom, spread 0.01 (15.50)
r²SCAN+rVV10 gap: 5.295 eV, spread 0.060 (5.295)
r²SCAN+rVV10 direct gap: 5.322 eV, spread 0.049 (5.321)
gap in the hybrid: 7.918 eV, spread 0.081 (7.917)
mean inverse hole mass: 0.15 per electron mass, spread 0.02 (0.15)
mean inverse electron mass: 0.47 per electron mass, spread 0.04 (0.47)
framework's ε∞: 2.65, over 2.3% of the weight

Polymorph F1 at 1500 K: F1-1250 41%, F1-2576 37%, F1-287 20%, F1-1 2.0%. That is 2.9 effective orderings, and DFT moved 0.6% of the weight.
volume: 15.50 Å³/atom, spread 0.01 (15.50)
r²SCAN+rVV10 gap: 5.296 eV, spread 0.058 (5.296)
r²SCAN+rVV10 direct gap: 5.322 eV, spread 0.048 (5.322)
gap in the hybrid: 7.918 eV, spread 0.080 (7.918)
mean inverse hole mass: 0.15 per electron mass, spread 0.02 (0.15)
mean inverse electron mass: 0.47 per electron mass, spread 0.04 (0.47)
framework's ε∞: 2.65, over 2.0% of the weight

Polymorph F1 at 1800 K: F1-1250 41%, F1-2576 38%, F1-287 19%, F1-1 1.8%. That is 2.9 effective orderings, and DFT moved 0.5% of the weight.
volume: 15.50 Å³/atom, spread 0.01 (15.50)
r²SCAN+rVV10 gap: 5.297 eV, spread 0.058 (5.296)
r²SCAN+rVV10 direct gap: 5.322 eV, spread 0.047 (5.322)
gap in the hybrid: 7.919 eV, spread 0.079 (7.918)
mean inverse hole mass: 0.15 per electron mass, spread 0.02 (0.15)
mean inverse electron mass: 0.47 per electron mass, spread 0.04 (0.47)
framework's ε∞: 2.65, over 1.8% of the weight

Polymorph F2 at 100 K: F2-229 76%, F2-1 11%, F2-895 11%, F2-1592 2.8%. That is 1.7 effective orderings, and DFT moved 12% of the weight.
volume: 15.48 Å³/atom, spread 0.00 (15.48)
r²SCAN+rVV10 gap: 5.287 eV, spread 0.054 (5.275)
r²SCAN+rVV10 direct gap: 5.361 eV, spread 0.068 (5.350)
gap in the hybrid: 7.915 eV, spread 0.069 (7.899)
mean inverse hole mass: 0.28 per electron mass, spread 0.10 (0.26)
mean inverse electron mass: 0.25 per electron mass, spread 0.15 (0.28)

Polymorph F2 at 200 K: F2-229 52%, F2-895 29%, F2-1592 15%, F2-1 3.5%. That is 2.6 effective orderings, and DFT moved 5.9% of the weight.
volume: 15.48 Å³/atom, spread 0.00 (15.48)
r²SCAN+rVV10 gap: 5.260 eV, spread 0.070 (5.253)
r²SCAN+rVV10 direct gap: 5.314 eV, spread 0.093 (5.308)
gap in the hybrid: 7.880 eV, spread 0.090 (7.871)
mean inverse hole mass: 0.21 per electron mass, spread 0.14 (0.20)
mean inverse electron mass: 0.33 per electron mass, spread 0.18 (0.32)

Polymorph F2 at 300 K: F2-229 40%, F2-895 35%, F2-1592 22%, F2-1 2.0%. That is 3.0 effective orderings, and DFT moved 4.5% of the weight.
volume: 15.48 Å³/atom, spread 0.00 (15.48)
r²SCAN+rVV10 gap: 5.250 eV, spread 0.072 (5.244)
r²SCAN+rVV10 direct gap: 5.295 eV, spread 0.092 (5.290)
gap in the hybrid: 7.867 eV, spread 0.091 (7.860)
mean inverse hole mass: 0.18 per electron mass, spread 0.14 (0.17)
mean inverse electron mass: 0.37 per electron mass, spread 0.18 (0.37)

Polymorph F2 at 450 K: F2-895 38%, F2-229 33%, F2-1592 28%, F2-1 1.3%. That is 3.0 effective orderings, and DFT moved 3.3% of the weight.
volume: 15.48 Å³/atom, spread 0.00 (15.48)
r²SCAN+rVV10 gap: 5.244 eV, spread 0.071 (5.240)
r²SCAN+rVV10 direct gap: 5.283 eV, spread 0.089 (5.280)
gap in the hybrid: 7.859 eV, spread 0.091 (7.854)
mean inverse hole mass: 0.16 per electron mass, spread 0.13 (0.15)
mean inverse electron mass: 0.40 per electron mass, spread 0.18 (0.40)

Polymorph F2 at 600 K: F2-895 39%, F2-1592 31%, F2-229 29%, F2-1 1.1%. That is 3.0 effective orderings, and DFT moved 2.7% of the weight.
volume: 15.48 Å³/atom, spread 0.00 (15.48)
r²SCAN+rVV10 gap: 5.242 eV, spread 0.070 (5.239)
r²SCAN+rVV10 direct gap: 5.278 eV, spread 0.086 (5.276)
gap in the hybrid: 7.857 eV, spread 0.090 (7.853)
mean inverse hole mass: 0.15 per electron mass, spread 0.13 (0.15)
mean inverse electron mass: 0.42 per electron mass, spread 0.18 (0.41)

Polymorph F2 at 750 K: F2-895 39%, F2-1592 33%, F2-229 27%. That is 3.0 effective orderings, and DFT moved 2.2% of the weight.
volume: 15.48 Å³/atom, spread 0.01 (15.48)
r²SCAN+rVV10 gap: 5.241 eV, spread 0.070 (5.238)
r²SCAN+rVV10 direct gap: 5.275 eV, spread 0.085 (5.273)
gap in the hybrid: 7.855 eV, spread 0.089 (7.852)
mean inverse hole mass: 0.15 per electron mass, spread 0.13 (0.14)
mean inverse electron mass: 0.43 per electron mass, spread 0.18 (0.42)

Polymorph F2 at 900 K: F2-895 39%, F2-1592 35%, F2-229 25%. That is 3.0 effective orderings, and DFT moved 1.9% of the weight.
volume: 15.48 Å³/atom, spread 0.01 (15.48)
r²SCAN+rVV10 gap: 5.240 eV, spread 0.070 (5.238)
r²SCAN+rVV10 direct gap: 5.274 eV, spread 0.084 (5.272)
gap in the hybrid: 7.854 eV, spread 0.089 (7.852)
mean inverse hole mass: 0.14 per electron mass, spread 0.12 (0.14)
mean inverse electron mass: 0.43 per electron mass, spread 0.18 (0.43)

Polymorph F2 at 1050 K: F2-895 39%, F2-1592 36%, F2-229 24%. That is 2.9 effective orderings, and DFT moved 1.7% of the weight.
volume: 15.48 Å³/atom, spread 0.01 (15.48)
r²SCAN+rVV10 gap: 5.240 eV, spread 0.069 (5.238)
r²SCAN+rVV10 direct gap: 5.272 eV, spread 0.083 (5.271)
gap in the hybrid: 7.854 eV, spread 0.089 (7.852)
mean inverse hole mass: 0.14 per electron mass, spread 0.12 (0.14)
mean inverse electron mass: 0.44 per electron mass, spread 0.18 (0.44)

Polymorph F2 at 1200 K: F2-895 39%, F2-1592 36%, F2-229 24%. That is 2.9 effective orderings, and DFT moved 1.5% of the weight.
volume: 15.48 Å³/atom, spread 0.01 (15.48)
r²SCAN+rVV10 gap: 5.239 eV, spread 0.069 (5.238)
r²SCAN+rVV10 direct gap: 5.272 eV, spread 0.082 (5.271)
gap in the hybrid: 7.854 eV, spread 0.089 (7.851)
mean inverse hole mass: 0.14 per electron mass, spread 0.12 (0.14)
mean inverse electron mass: 0.44 per electron mass, spread 0.18 (0.44)

Polymorph F2 at 1500 K: F2-895 39%, F2-1592 37%, F2-229 23%. That is 2.9 effective orderings, and DFT moved 1.2% of the weight.
volume: 15.48 Å³/atom, spread 0.01 (15.48)
r²SCAN+rVV10 gap: 5.239 eV, spread 0.069 (5.238)
r²SCAN+rVV10 direct gap: 5.271 eV, spread 0.082 (5.270)
gap in the hybrid: 7.853 eV, spread 0.088 (7.851)
mean inverse hole mass: 0.14 per electron mass, spread 0.12 (0.14)
mean inverse electron mass: 0.45 per electron mass, spread 0.17 (0.44)

Polymorph F2 at 1800 K: F2-895 39%, F2-1592 38%, F2-229 22%. That is 2.9 effective orderings, and DFT moved 1.0% of the weight.
volume: 15.48 Å³/atom, spread 0.01 (15.48)
r²SCAN+rVV10 gap: 5.239 eV, spread 0.069 (5.238)
r²SCAN+rVV10 direct gap: 5.270 eV, spread 0.081 (5.269)
gap in the hybrid: 7.853 eV, spread 0.088 (7.851)
mean inverse hole mass: 0.14 per electron mass, spread 0.12 (0.14)
mean inverse electron mass: 0.45 per electron mass, spread 0.17 (0.45)

Polymorph S1491, which is taken as one ordered structure:
volume: 16.17 Å³/atom
r²SCAN+rVV10 gap: 5.408 eV
r²SCAN+rVV10 direct gap: 5.433 eV
gap in the hybrid: 8.045 eV
mean inverse hole mass: 0.27 per electron mass
mean inverse electron mass: 0.71 per electron mass

Polymorph F3 at 100 K: F3-1 78%, F3-243 16%, F3-880 6.3%. That is 1.6 effective orderings, and DFT moved 26% of the weight.
volume: 16.75 Å³/atom, spread 0.01 (16.74)
r²SCAN+rVV10 gap: 4.987 eV, spread 0.090 (4.924)
r²SCAN+rVV10 direct gap: 5.004 eV, spread 0.063 (4.959)
gap in the hybrid: 7.548 eV, spread 0.076 (7.494)
mean inverse hole mass: 0.13 per electron mass, spread 0.12 (0.21)
mean inverse electron mass: 0.42 per electron mass, spread 0.05 (0.46)

Polymorph F3 at 200 K: F3-880 41%, F3-243 38%, F3-1 19%, F3-1576 2.2%. That is 2.9 effective orderings, and DFT moved 19% of the weight.
volume: 16.74 Å³/atom, spread 0.02 (16.74)
r²SCAN+rVV10 gap: 4.941 eV, spread 0.126 (4.897)
r²SCAN+rVV10 direct gap: 4.972 eV, spread 0.088 (4.941)
gap in the hybrid: 7.512 eV, spread 0.108 (7.474)
mean inverse hole mass: 0.22 per electron mass, spread 0.14 (0.26)
mean inverse electron mass: 0.47 per electron mass, spread 0.06 (0.49)

Polymorph F3 at 300 K: F3-880 50%, F3-243 35%, F3-1 8.1%, F3-1576 7.1%. That is 2.6 effective orderings, and DFT moved 14% of the weight.
volume: 16.75 Å³/atom, spread 0.02 (16.74)
r²SCAN+rVV10 gap: 4.950 eV, spread 0.124 (4.924)
r²SCAN+rVV10 direct gap: 4.978 eV, spread 0.087 (4.959)
gap in the hybrid: 7.521 eV, spread 0.108 (7.498)
mean inverse hole mass: 0.22 per electron mass, spread 0.13 (0.24)
mean inverse electron mass: 0.47 per electron mass, spread 0.05 (0.48)

Polymorph F3 at 450 K: F3-880 52%, F3-243 30%, F3-1576 14%, F3-1 4.0%. That is 2.6 effective orderings, and DFT moved 10% of the weight.
volume: 16.75 Å³/atom, spread 0.02 (16.75)
r²SCAN+rVV10 gap: 4.961 eV, spread 0.119 (4.947)
r²SCAN+rVV10 direct gap: 4.985 eV, spread 0.083 (4.975)
gap in the hybrid: 7.531 eV, spread 0.103 (7.518)
mean inverse hole mass: 0.20 per electron mass, spread 0.12 (0.22)
mean inverse electron mass: 0.46 per electron mass, spread 0.05 (0.47)

Polymorph F3 at 600 K: F3-880 52%, F3-243 27%, F3-1576 19%, F3-1 2.8%. That is 2.7 effective orderings, and DFT moved 8.0% of the weight.
volume: 16.75 Å³/atom, spread 0.02 (16.75)
r²SCAN+rVV10 gap: 4.968 eV, spread 0.115 (4.958)
r²SCAN+rVV10 direct gap: 4.989 eV, spread 0.080 (4.982)
gap in the hybrid: 7.536 eV, spread 0.100 (7.528)
mean inverse hole mass: 0.20 per electron mass, spread 0.12 (0.20)
mean inverse electron mass: 0.46 per electron mass, spread 0.05 (0.46)

Polymorph F3 at 750 K: F3-880 51%, F3-243 25%, F3-1576 22%, F3-1 2.2%. That is 2.7 effective orderings, and DFT moved 6.6% of the weight.
volume: 16.75 Å³/atom, spread 0.02 (16.76)
r²SCAN+rVV10 gap: 4.972 eV, spread 0.112 (4.965)
r²SCAN+rVV10 direct gap: 4.992 eV, spread 0.078 (4.987)
gap in the hybrid: 7.540 eV, spread 0.097 (7.534)
mean inverse hole mass: 0.19 per electron mass, spread 0.12 (0.19)
mean inverse electron mass: 0.46 per electron mass, spread 0.05 (0.46)

Polymorph F3 at 900 K: F3-880 50%, F3-1576 25%, F3-243 24%, F3-1 1.8%. That is 2.7 effective orderings, and DFT moved 5.6% of the weight.
volume: 16.76 Å³/atom, spread 0.02 (16.76)
r²SCAN+rVV10 gap: 4.974 eV, spread 0.109 (4.969)
r²SCAN+rVV10 direct gap: 4.993 eV, spread 0.076 (4.989)
gap in the hybrid: 7.542 eV, spread 0.095 (7.537)
mean inverse hole mass: 0.19 per electron mass, spread 0.12 (0.19)
mean inverse electron mass: 0.46 per electron mass, spread 0.05 (0.46)

Polymorph F3 at 1050 K: F3-880 49%, F3-1576 27%, F3-243 23%, F3-1 1.6%. That is 2.8 effective orderings, and DFT moved 4.9% of the weight.
volume: 16.76 Å³/atom, spread 0.02 (16.76)
r²SCAN+rVV10 gap: 4.976 eV, spread 0.108 (4.972)
r²SCAN+rVV10 direct gap: 4.995 eV, spread 0.075 (4.991)
gap in the hybrid: 7.544 eV, spread 0.093 (7.540)
mean inverse hole mass: 0.18 per electron mass, spread 0.11 (0.19)
mean inverse electron mass: 0.46 per electron mass, spread 0.05 (0.46)

Polymorph F3 at 1200 K: F3-880 48%, F3-1576 28%, F3-243 22%, F3-1 1.5%. That is 2.8 effective orderings, and DFT moved 4.3% of the weight.
volume: 16.76 Å³/atom, spread 0.02 (16.76)
r²SCAN+rVV10 gap: 4.978 eV, spread 0.106 (4.974)
r²SCAN+rVV10 direct gap: 4.995 eV, spread 0.074 (4.992)
gap in the hybrid: 7.545 eV, spread 0.092 (7.542)
mean inverse hole mass: 0.18 per electron mass, spread 0.11 (0.18)
mean inverse electron mass: 0.46 per electron mass, spread 0.04 (0.46)

Polymorph F3 at 1500 K: F3-880 47%, F3-1576 30%, F3-243 21%, F3-1 1.3%. That is 2.8 effective orderings, and DFT moved 3.5% of the weight.
volume: 16.76 Å³/atom, spread 0.02 (16.76)
r²SCAN+rVV10 gap: 4.980 eV, spread 0.104 (4.977)
r²SCAN+rVV10 direct gap: 4.997 eV, spread 0.072 (4.994)
gap in the hybrid: 7.547 eV, spread 0.090 (7.544)
mean inverse hole mass: 0.18 per electron mass, spread 0.11 (0.18)
mean inverse electron mass: 0.46 per electron mass, spread 0.04 (0.46)

Polymorph F3 at 1800 K: F3-880 47%, F3-1576 32%, F3-243 20%, F3-1 1.2%. That is 2.8 effective orderings, and DFT moved 2.9% of the weight.
volume: 16.76 Å³/atom, spread 0.02 (16.76)
r²SCAN+rVV10 gap: 4.981 eV, spread 0.103 (4.979)
r²SCAN+rVV10 direct gap: 4.997 eV, spread 0.071 (4.996)
gap in the hybrid: 7.548 eV, spread 0.089 (7.546)
mean inverse hole mass: 0.18 per electron mass, spread 0.11 (0.18)
mean inverse electron mass: 0.45 per electron mass, spread 0.04 (0.46)

Polymorph S1390, which is taken as one ordered structure:
volume: 16.56 Å³/atom
r²SCAN+rVV10 gap: 4.586 eV
r²SCAN+rVV10 direct gap: 4.940 eV
gap in the hybrid: 7.186 eV
mean inverse hole mass: 0.22 per electron mass
mean inverse electron mass: 1.02 per electron mass

Polymorph S1487, which is taken as one ordered structure, from its state S1488:
volume: 16.24 Å³/atom
r²SCAN+rVV10 gap: 4.916 eV
r²SCAN+rVV10 direct gap: 5.005 eV
gap in the hybrid: 7.525 eV
mean inverse hole mass: 0.08 per electron mass
mean inverse electron mass: 0.90 per electron mass

Polymorph S1490, which is taken as one ordered structure:
volume: 16.62 Å³/atom
r²SCAN+rVV10 gap: 4.793 eV
r²SCAN+rVV10 direct gap: 4.844 eV
gap in the hybrid: 7.391 eV
mean inverse hole mass: 0.08 per electron mass
mean inverse electron mass: 0.66 per electron mass

Polymorph S1493, which is taken as one ordered structure:
volume: 16.68 Å³/atom
r²SCAN+rVV10 gap: 4.977 eV
r²SCAN+rVV10 direct gap: 4.988 eV
gap in the hybrid: 7.581 eV
mean inverse hole mass: 0.14 per electron mass
mean inverse electron mass: 0.52 per electron mass

Polymorph S1494, which is taken as one ordered structure:
volume: 16.69 Å³/atom
r²SCAN+rVV10 gap: 5.228 eV
r²SCAN+rVV10 direct gap: 5.245 eV
gap in the hybrid: 7.872 eV
mean inverse hole mass: 0.11 per electron mass
mean inverse electron mass: 0.18 per electron mass

Polymorph S1746, which is taken as one ordered structure:
volume: 16.31 Å³/atom
r²SCAN+rVV10 gap: 4.995 eV
r²SCAN+rVV10 direct gap: 5.006 eV
gap in the hybrid: 7.542 eV
mean inverse hole mass: 0.06 per electron mass
mean inverse electron mass: 0.48 per electron mass

Polymorph S1829, which is taken as one ordered structure:
volume: 17.59 Å³/atom
r²SCAN+rVV10 gap: 5.671 eV
r²SCAN+rVV10 direct gap: 5.703 eV
gap in the hybrid: 8.329 eV
mean inverse hole mass: 0.08 per electron mass
mean inverse electron mass: 0.50 per electron mass

Polymorph S1898, which is taken as one ordered structure:
volume: 17.76 Å³/atom
r²SCAN+rVV10 gap: 5.419 eV
r²SCAN+rVV10 direct gap: 5.497 eV
gap in the hybrid: 8.026 eV
mean inverse hole mass: 0.19 per electron mass
mean inverse electron mass: 0.95 per electron mass

The average r²SCAN+rVV10 gap of polymorph F1 at 300 K, as each ordering's share times its value:
F1-1250: 0.3906 × 5.350 = 2.0899
F1-287: 0.3551 × 5.205 = 1.8482
F1-2576: 0.1445 × 5.293 = 0.7649
F1-1: 0.1098 × 5.132 = 0.5635
The sum is 5.2664 over shares of 1.0000, which gives 5.266 eV.

The average r²SCAN+rVV10 gap of polymorph F1 at 900 K, as each ordering's share times its value:
F1-1250: 0.4225 × 5.350 = 2.2605
F1-2576: 0.3252 × 5.293 = 1.7214
F1-287: 0.2248 × 5.205 = 1.1700
F1-1: 0.0275 × 5.132 = 0.1412
The sum is 5.2931 over shares of 1.0000, which gives 5.293 eV.

The average r²SCAN+rVV10 gap of polymorph F2 at 300 K, as each ordering's share times its value:
F2-229: 0.4037 × 5.316 = 2.1459
F2-895: 0.3513 × 5.155 = 1.8111
F2-1592: 0.2249 × 5.281 = 1.1878
F2-1: 0.0202 × 5.223 = 0.1054
The sum is 5.2501 over shares of 1.0001, which gives 5.250 eV.

The average r²SCAN+rVV10 gap of polymorph F2 at 900 K, as each ordering's share times its value:
F2-895: 0.3919 × 5.155 = 2.0204
F2-1592: 0.3466 × 5.281 = 1.8305
F2-229: 0.2530 × 5.316 = 1.3449
F2-1: 0.0085 × 5.223 = 0.0444
The sum is 5.2402 over shares of 1.0000, which gives 5.240 eV.

The average r²SCAN+rVV10 gap of polymorph F3 at 300 K, as each ordering's share times its value:
F3-880: 0.5020 × 5.047 = 2.5335
F3-243: 0.3469 × 4.780 = 1.6581
F3-1: 0.0806 × 5.025 = 0.4050
F3-1576: 0.0706 × 5.011 = 0.3535
The sum is 4.9502 over shares of 1.0001, which gives 4.950 eV.

The average r²SCAN+rVV10 gap of polymorph F3 at 900 K, as each ordering's share times its value:
F3-880: 0.4976 × 5.047 = 2.5113
F3-1576: 0.2471 × 5.011 = 1.2381
F3-243: 0.2368 × 4.780 = 1.1319
F3-1: 0.0185 × 5.025 = 0.0930
The sum is 4.9743 over shares of 1.0000, which gives 4.974 eV.

The mean density of states of polymorph F1 at 300 K, per eV and atom, every 0.2 eV from -8 eV, with each ordering's valence top or Fermi level at 0:
0.06 0.00 0.00 0.00 0.00 0.00 0.00 0.00 0.02 0.09 0.34 0.79 0.66 0.45 0.56 0.59 0.40 0.12 0.21 0.53 0.54 0.45 0.43 0.36 0.54 0.64 0.45 0.42 0.68 0.76 0.58 0.56 0.57 0.82 1.11 1.12 0.96 0.28 0.16 0.29 0.19 0.01 0.00 0.00 0.00 0.00 0.00 0.00 0.00 0.00 0.00 0.00 0.00 0.00 0.00 0.00 0.00 0.00 0.00 0.00 0.00 0.00 0.00 0.00 0.00 0.00 0.05 0.11 0.17 0.24 0.27 0.26 0.26 0.19 0.18 0.15 0.11 0.09 0.10 0.14 0.25 0.43 0.59 0.65 0.64 0.60 0.61 0.61 0.60 0.58 0.57 0.58 0.55 0.51

The mean density of states of polymorph F1 at 900 K, per eV and atom, every 0.2 eV from -8 eV, with each ordering's valence top or Fermi level at 0:
0.08 0.00 0.00 0.00 0.00 0.00 0.00 0.00 0.02 0.09 0.34 0.78 0.67 0.45 0.56 0.59 0.41 0.13 0.20 0.52 0.55 0.45 0.44 0.37 0.53 0.64 0.45 0.40 0.68 0.76 0.59 0.55 0.56 0.82 1.11 1.12 0.96 0.30 0.16 0.28 0.20 0.01 0.00 0.00 0.00 0.00 0.00 0.00 0.00 0.00 0.00 0.00 0.00 0.00 0.00 0.00 0.00 0.00 0.00 0.00 0.00 0.00 0.00 0.00 0.00 0.00 0.04 0.10 0.17 0.25 0.26 0.26 0.27 0.20 0.18 0.15 0.11 0.07 0.10 0.13 0.25 0.44 0.59 0.64 0.64 0.60 0.61 0.62 0.61 0.58 0.56 0.58 0.56 0.50

The mean density of states of polymorph F2 at 300 K, per eV and atom, every 0.2 eV from -8 eV, with each ordering's valence top or Fermi level at 0:
0.01 0.00 0.00 0.00 0.00 0.00 0.00 0.00 0.01 0.09 0.42 0.82 0.60 0.44 0.58 0.60 0.35 0.11 0.25 0.54 0.51 0.45 0.44 0.37 0.57 0.53 0.43 0.45 0.81 0.74 0.54 0.56 0.50 0.94 1.15 1.10 0.97 0.15 0.18 0.29 0.16 0.01 0.00 0.00 0.00 0.00 0.00 0.00 0.00 0.00 0.00 0.00 0.00 0.00 0.00 0.00 0.00 0.00 0.00 0.00 0.00 0.00 0.00 0.00 0.00 0.00 0.07 0.16 0.15 0.21 0.24 0.28 0.24 0.19 0.19 0.12 0.11 0.10 0.12 0.16 0.31 0.50 0.64 0.61 0.62 0.56 0.61 0.60 0.57 0.57 0.56 0.57 0.54 0.50

The mean density of states of polymorph F2 at 900 K, per eV and atom, every 0.2 eV from -8 eV, with each ordering's valence top or Fermi level at 0:
0.01 0.00 0.00 0.00 0.00 0.00 0.00 0.00 0.01 0.09 0.41 0.82 0.61 0.44 0.58 0.60 0.36 0.11 0.25 0.54 0.52 0.45 0.44 0.36 0.56 0.53 0.44 0.45 0.79 0.76 0.55 0.54 0.50 0.92 1.15 1.11 0.98 0.15 0.17 0.30 0.17 0.01 0.00 0.00 0.00 0.00 0.00 0.00 0.00 0.00 0.00 0.00 0.00 0.00 0.00 0.00 0.00 0.00 0.00 0.00 0.00 0.00 0.00 0.00 0.00 0.01 0.07 0.15 0.16 0.21 0.24 0.29 0.23 0.17 0.19 0.13 0.11 0.10 0.12 0.16 0.31 0.49 0.63 0.61 0.63 0.56 0.61 0.60 0.57 0.57 0.56 0.57 0.55 0.50

The mean density of states of polymorph F3 at 300 K, per eV and atom, every 0.2 eV from -8 eV, with each ordering's valence top or Fermi level at 0:
0.12 0.00 0.00 0.00 0.00 0.00 0.01 0.07 0.24 0.48 0.50 0.40 0.34 0.36 0.58 0.57 0.33 0.35 0.47 0.50 0.47 0.50 0.61 0.57 0.41 0.37 0.33 0.54 0.79 0.72 0.67 0.72 0.66 0.78 0.83 0.86 0.70 0.34 0.20 0.25 0.15 0.01 0.00 0.00 0.00 0.00 0.00 0.00 0.00 0.00 0.00 0.00 0.00 0.00 0.00 0.00 0.00 0.00 0.00 0.00 0.00 0.00 0.00 0.00 0.03 0.08 0.13 0.17 0.21 0.23 0.21 0.23 0.18 0.18 0.17 0.16 0.22 0.24 0.31 0.35 0.36 0.42 0.59 0.74 0.75 0.59 0.57 0.54 0.53 0.53 0.54 0.57

The mean density of states of polymorph F3 at 900 K, per eV and atom, every 0.2 eV from -8 eV, with each ordering's valence top or Fermi level at 0:
0.14 0.00 0.00 0.00 0.00 0.00 0.01 0.05 0.21 0.46 0.52 0.41 0.36 0.32 0.56 0.61 0.35 0.34 0.44 0.50 0.47 0.48 0.61 0.60 0.42 0.37 0.33 0.48 0.78 0.75 0.64 0.74 0.65 0.76 0.83 0.84 0.77 0.38 0.19 0.27 0.16 0.01 0.00 0.00 0.00 0.00 0.00 0.00 0.00 0.00 0.00 0.00 0.00 0.00 0.00 0.00 0.00 0.00 0.00 0.00 0.00 0.00 0.00 0.00 0.02 0.07 0.13 0.17 0.20 0.23 0.21 0.22 0.20 0.19 0.16 0.16 0.21 0.23 0.31 0.35 0.34 0.40 0.57 0.73 0.76 0.61 0.59 0.55 0.53 0.53 0.56 0.57

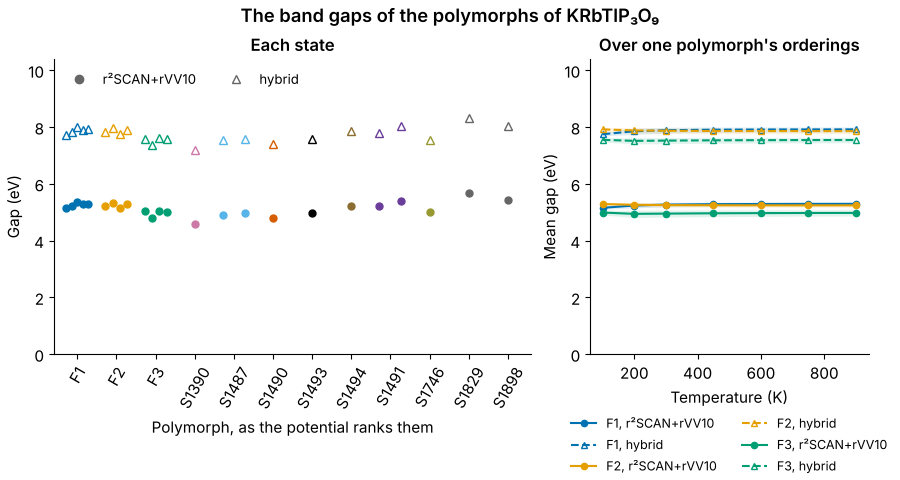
Left, the gaps of each polymorph's states that have DFT, with the hybrid's as triangles; in r²SCAN+rVV10 F1 has 5.13 to 5.35 eV, counting the cell that began quasirandom. Right, each polymorph with shared sites averaged over its own static orderings alone, with their spread shaded. In r²SCAN+rVV10 F1 has 5.27 eV at 300 K and 5.29 at 900 K; F2 has 5.25 eV at 300 K and 5.24 at 900 K; F3 has 4.95 eV at 300 K and 4.97 at 900 K.

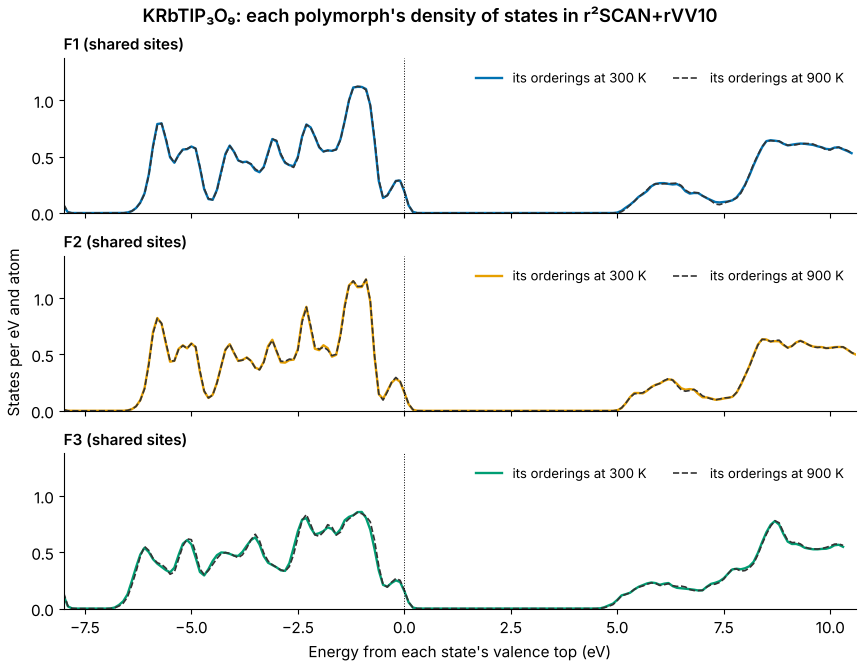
The density of states of F1, F2 and F3, the lowest 3 polymorphs in the potential at 300 K that have DFT. F1, F2 and F3 are each averaged over its own static orderings, as weighted at 300 and 900 K. Each state's valence top is put at 0, and each is smeared by 0.1 eV.
